# Band edges against the vacuum: Ti2Sn3S7O28, polymorph F1

The nominal charges in Ti2Sn3S7O28 are Ti +4, Sn +2, S +6 and O -2.

## Set-up

The slabs are cut from F1-1, the ordering of polymorph F1 that stands for the most weight at 300 K, 59%. The slabs are those of the surface energies, with the same indices.

A crystal's levels have no zero of their own, so a slab ties them to the vacuum. A thin slab's own levels are moved by its faces and by confinement, so the crystal's edges are carried into it instead, by the potential at the cores of the atoms in its middle. The ionisation energy runs from the valence top to the vacuum, and the electron affinity from the conduction bottom. Both depend on the face, through its dipole.

## The crystal

In r²SCAN+rVV10 on a 5×3×2 mesh, VASP printed the potential at each atom's core, and the levels at the k-points of the two edges:

```
 average (electrostatic) potential at core
       1-121.3687       2-121.4162       3-121.2241       4-122.0552       5-121.0013
       6-121.6577       7-121.9993       8-121.5450       9-121.4645      10-121.5357
      11-122.1110      12-120.9865      13-121.4968      14-122.1706      15-121.6980
      16-121.5511      17-122.0853      18-122.1423      19-122.2564      20-121.2984
      21-121.9776      22-122.2015      23-121.4114      24-121.6307      25-120.8235
      26-121.2777      27-121.8439      28-121.8928      29-146.2579      30-146.2062
      31-145.8995      32-145.9359      33-146.0249      34-146.4350      35-144.3648
      36-107.4377      37-108.0297      38 -83.9463      39 -82.2738      40 -82.7315

 k-point    12 :       0.0000    0.3333    0.5000
  band No.  band energies     occupation 
    136       1.1323      2.00000
    137       1.6860      2.00000
    138       2.1046      2.00000
    139       4.3659      0.00000
    140       4.8089      0.00000
    141       4.8671      0.00000

 k-point     4 :       0.0000    0.3333    0.0000
  band No.  band energies     occupation 
    136       1.1310      2.00000
    137       1.6935      2.00000
    138       2.1019      2.00000
    139       4.3658      0.00000
    140       4.8095      0.00000
    141       4.8720      0.00000
```

The highest filled level is 2.105 eV and the lowest empty one 4.366, on the crystal's own zero. The band structure of this state, which has more k-points and is given with its DFT results, found its top 0.000 eV above the mesh's, so at 2.105 eV, and a gap of 2.262.

## The (001) face

The slab has 80 atoms in 2 repeats of the crystal, and as cut is 22.9 Å thick. No thicker one was run in DFT.

This is VASP's electrostatic energy of an electron, averaged over planes, on the slab's own zero. Each pair is a height above the slab's middle in Å and the energy in eV.

```
−18.29 5.633; −17.79 5.633; −17.29 5.633; −16.79 5.634; −16.29 5.635; −15.79 5.636; −15.29 5.637; −14.79 5.639; −14.29 5.638; −13.79 5.629; −13.29 5.581; −12.79 5.375; −12.29 4.607; −11.79 2.814; −11.29 1.758; −10.79 1.489; −10.29 0.778; −9.79 −3.182; −9.29 −4.993; −8.79 −7.155; −8.29 −3.914; −7.79 −0.075; −7.29 −1.200; −6.79 −4.988; −6.29 −4.014; −5.79 −0.661; −5.29 −2.515; −4.79 −5.970; −4.29 −0.224; −3.79 −2.498; −3.29 −3.707; −2.79 −0.581; −2.29 −0.164; −1.79 1.132; −1.29 −8.316; −0.79 −11.300; −0.29 −8.195; 0.21 −0.760; 0.71 1.070; 1.21 0.587; 1.71 −0.968; 2.21 −4.797; 2.71 −6.843; 3.21 −7.740; 3.71 −2.838; 4.21 1.350; 4.71 −3.840; 5.21 −5.583; 5.71 −4.069; 6.21 −1.533; 6.71 −5.548; 7.21 −4.760; 7.71 −1.003; 8.21 −5.151; 8.71 −1.627; 9.21 −2.034; 9.71 0.880; 10.21 −2.106; 10.71 −9.732; 11.21 −11.357; 11.71 −1.835; 12.21 4.278; 12.71 5.125; 13.21 5.250; 13.71 5.270; 14.21 5.275; 14.71 5.277; 15.21 5.278; 15.71 5.279; 16.21 5.280; 16.71 5.280; 17.21 5.281; 17.71 5.281; 18.21 5.281
```

The vacuum level, read 1.5 Å from the cell's edge, is 5.633 eV below the slab and 5.281 above it. It changes by 0.001 eV over the next 0.7 Å inward.

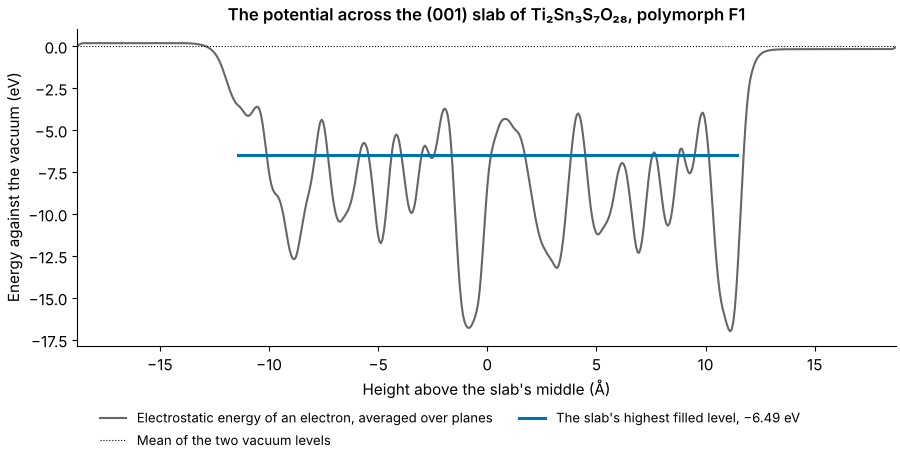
The potential across the (001) slab in r²SCAN+rVV10, with the slab's own highest filled level. The step at the cell's edge is the dipole correction.

VASP printed the potential at each atom's core, and the levels at the k-points of the slab's highest filled one and its lowest empty one:

```
 average (electrostatic) potential at core
       1-124.8479       2-123.1260       3-123.7998       4-124.7143       5-124.2731
       6-124.5741       7-124.6195       8-123.8325       9-124.3151      10-124.5053
      11-124.4826      12-124.4055      13-124.0855      14-124.9275      15-124.9495
      16-123.9736      17-124.8235      18-124.9500      19-124.7998      20-125.2688
      21-125.3728      22-124.4328      23-124.7349      24-124.4128      25-125.3131
      26-125.2557      27-125.3707      28-125.4063      29-124.8386      30-124.7645
      31-124.2639      32-124.6879      33-124.9958      34-124.9843      35-125.0874
      36-124.4562      37-124.9715      38-125.2719      39-125.2289      40-125.1930
      41-124.9699      42-125.7769      43-125.8036      44-124.7708      45-125.3047
      46-125.8989      47-125.2466      48-126.0007      49-125.9638      50-125.7838
      51-124.9218      52-124.8488      53-125.8676      54-125.9444      55-126.0456
      56-126.0861      57-149.1645      58-148.3019      59-148.9967      60-148.9959
      61-147.3208      62-149.6153      63-149.4391      64-149.3515      65-149.3324
      66-149.8092      67-149.8343      68-147.7743      69-150.0870      70-150.0560
      71-110.4924      72-111.2156      73-110.8866      74-111.7071      75 -85.7059
      76 -85.5984      77 -86.9691      78 -85.5951      79 -86.2553      80 -87.8908

 k-point     4 :       0.0000    0.5000    0.0000
  band No.  band energies     occupation 
    274      -1.4552      2.00000
    275      -1.1991      2.00000
    276      -1.0353      2.00000
    277       0.6227      0.00000
    278       1.0341      0.00000
    279       1.1711      0.00000

 k-point     1 :       0.0000    0.0000    0.0000
  band No.  band energies     occupation 
    274      -1.4152      2.00000
    275      -1.2278      2.00000
    276      -1.1158      2.00000
    277       0.6170      0.00000
    278       1.0375      0.00000
    279       1.1734      0.00000
```

The potential at each atom's core, in eV, is compared with that at the same site of the crystal. The atoms marked as inner give the shift between the two zeros, and the others show how far the face's influence reaches.

| Atom | Height (Å) | In the slab | In the crystal | Shift | Inner |
| --- | --- | --- | --- | --- | --- |
| Sn 75 | −11.38 | −85.706 | −82.274 | −3.432 |  |
| O 1 | −10.79 | −124.848 | −121.465 | −3.383 |  |
| O 2 | −10.16 | −123.126 | −121.416 | −1.710 |  |
| O 3 | −9.93 | −123.800 | −120.823 | −2.976 |  |
| O 4 | −9.84 | −124.714 | −121.298 | −3.416 |  |
| S 57 | −9.49 | −149.165 | −145.936 | −3.229 |  |
| O 5 | −9.20 | −124.273 | −121.551 | −2.722 |  |
| S 58 | −8.92 | −148.302 | −145.899 | −2.402 |  |
| O 6 | −8.80 | −124.574 | −121.536 | −3.038 |  |
| O 7 | −8.66 | −124.620 | −121.631 | −2.989 |  |
| Ti 71 | −8.46 | −110.492 | −107.438 | −3.055 |  |
| O 9 | −8.09 | −124.315 | −121.497 | −2.818 |  |
| O 8 | −8.04 | −123.832 | −121.001 | −2.831 |  |
| O 10 | −7.13 | −124.505 | −121.698 | −2.807 |  |
| O 11 | −6.98 | −124.483 | −121.658 | −2.825 |  |
| Sn 76 | −6.79 | −85.598 | −82.731 | −2.867 |  |
| O 12 | −6.73 | −124.406 | −121.411 | −2.994 |  |
| S 59 | −6.33 | −148.997 | −146.206 | −2.791 |  |
| O 13 | −6.07 | −124.085 | −121.369 | −2.717 |  |
| S 60 | −5.29 | −148.996 | −146.025 | −2.971 | yes |
| O 14 | −5.00 | −124.927 | −122.085 | −2.842 | yes |
| O 15 | −4.88 | −124.950 | −121.978 | −2.972 | yes |
| O 16 | −4.86 | −123.974 | −120.987 | −2.987 | yes |
| O 17 | −4.69 | −124.823 | −121.893 | −2.931 | yes |
| O 18 | −4.64 | −124.950 | −121.999 | −2.951 | yes |
| Sn 77 | −3.68 | −86.969 | −83.946 | −3.023 | yes |
| S 61 | −3.48 | −147.321 | −144.365 | −2.956 | yes |
| O 19 | −3.37 | −124.800 | −121.844 | −2.956 | yes |
| O 20 | −2.58 | −125.269 | −122.142 | −3.126 | yes |
| O 21 | −2.58 | −125.373 | −122.256 | −3.116 | yes |
| O 22 | −2.30 | −124.433 | −121.278 | −3.155 | yes |
| S 62 | −1.17 | −149.615 | −146.435 | −3.180 | yes |
| S 63 | −1.14 | −149.439 | −146.258 | −3.181 | yes |
| O 23 | −1.13 | −124.735 | −121.545 | −3.190 | yes |
| O 24 | −1.07 | −124.413 | −121.224 | −3.189 | yes |
| O 25 | −0.56 | −125.313 | −122.111 | −3.202 | yes |
| Ti 72 | −0.56 | −111.216 | −108.030 | −3.186 | yes |
| O 26 | −0.48 | −125.256 | −122.055 | −3.201 | yes |
| O 27 | −0.45 | −125.371 | −122.171 | −3.200 | yes |
| O 28 | −0.36 | −125.406 | −122.201 | −3.205 | yes |
| Sn 78 | 0.36 | −85.595 | −82.274 | −3.321 | yes |
| O 29 | 1.15 | −124.839 | −121.465 | −3.374 | yes |
| O 30 | 1.50 | −124.764 | −121.416 | −3.348 | yes |
| O 31 | 1.90 | −124.264 | −120.823 | −3.440 | yes |
| O 32 | 2.04 | −124.688 | −121.298 | −3.389 | yes |
| S 64 | 2.39 | −149.351 | −145.936 | −3.416 | yes |
| O 33 | 2.51 | −124.996 | −121.551 | −3.445 | yes |
| S 65 | 2.80 | −149.332 | −145.899 | −3.433 | yes |
| O 34 | 3.15 | −124.984 | −121.536 | −3.449 | yes |
| O 35 | 3.22 | −125.087 | −121.631 | −3.457 | yes |
| Ti 73 | 3.32 | −110.887 | −107.438 | −3.449 | yes |
| O 36 | 3.48 | −124.456 | −121.001 | −3.455 | yes |
| O 37 | 3.66 | −124.972 | −121.497 | −3.475 | yes |
| O 38 | 4.68 | −125.272 | −121.698 | −3.574 | yes |
| O 39 | 4.85 | −125.229 | −121.658 | −3.571 | yes |
| O 40 | 5.06 | −125.193 | −121.411 | −3.782 | yes |
| Sn 79 | 5.08 | −86.255 | −82.731 | −3.524 | yes |
| S 66 | 5.49 | −149.809 | −146.206 | −3.603 | yes |
| O 41 | 5.77 | −124.970 | −121.369 | −3.601 | yes |
| S 67 | 6.50 | −149.834 | −146.025 | −3.809 |  |
| O 42 | 6.79 | −125.777 | −122.085 | −3.692 |  |
| O 43 | 6.93 | −125.804 | −121.978 | −3.826 |  |
| O 44 | 6.94 | −124.771 | −120.987 | −3.784 |  |
| O 45 | 7.16 | −125.305 | −121.893 | −3.412 |  |
| O 46 | 7.16 | −125.899 | −121.999 | −3.900 |  |
| Sn 80 | 8.09 | −87.891 | −83.946 | −3.945 |  |
| O 47 | 8.32 | −125.247 | −121.844 | −3.403 |  |
| S 68 | 8.32 | −147.774 | −144.365 | −3.410 |  |
| O 49 | 9.23 | −125.964 | −122.256 | −3.707 |  |
| O 50 | 9.33 | −125.784 | −121.278 | −4.506 |  |
| O 48 | 9.36 | −126.001 | −122.142 | −3.858 |  |
| O 51 | 10.53 | −124.922 | −121.545 | −3.377 |  |
| S 69 | 10.59 | −150.087 | −146.435 | −3.652 |  |
| S 70 | 10.85 | −150.056 | −146.258 | −3.798 |  |
| Ti 74 | 11.01 | −111.707 | −108.030 | −3.677 |  |
| O 52 | 11.15 | −124.849 | −121.224 | −3.625 |  |
| O 53 | 11.26 | −125.868 | −122.111 | −3.757 |  |
| O 56 | 11.41 | −126.086 | −122.201 | −3.885 |  |
| O 54 | 11.41 | −125.944 | −122.055 | −3.889 |  |
| O 55 | 11.44 | −126.046 | −122.171 | −3.875 |  |

The 40 inner atoms' mean shift is −3.271 eV, with a scatter of 0.047 about a slope that, if it went on, would drop 0.76 eV from the middle to a side.

No band edges are taken from this face, since its two sides differ, and its middle holds a field of about 0.07 V/Å, in a slab 23 Å thick. Its own highest filled level lies 6.67 and 6.32 eV under the vacuum below and above.

## The (011) face

The slab has 80 atoms in 2 repeats of the crystal, and as cut is 13.6 Å thick. No thicker one was run in DFT.

This is VASP's electrostatic energy of an electron, averaged over planes, on the slab's own zero. Each pair is a height above the slab's middle in Å and the energy in eV.

```
−13.64 2.953; −13.14 2.953; −12.64 2.954; −12.14 2.954; −11.64 2.954; −11.14 2.954; −10.64 2.955; −10.14 2.955; −9.64 2.954; −9.14 2.952; −8.64 2.937; −8.14 2.827; −7.64 1.989; −7.14 −0.019; −6.64 −1.443; −6.14 −3.783; −5.64 −6.824; −5.14 −9.539; −4.64 −8.341; −4.14 −4.737; −3.64 −5.761; −3.14 −6.395; −2.64 −6.172; −2.14 −12.373; −1.64 −8.327; −1.14 −4.116; −0.64 −1.484; −0.14 0.719; 0.36 −2.917; 0.86 −8.296; 1.36 −8.729; 1.86 −7.228; 2.36 −3.137; 2.86 −3.044; 3.36 −2.936; 3.86 −3.482; 4.36 −9.009; 4.86 −6.590; 5.36 −2.295; 5.86 1.528; 6.36 4.687; 6.86 4.815; 7.36 5.906; 7.86 6.111; 8.36 6.138; 8.86 6.142; 9.36 6.143; 9.86 6.143; 10.36 6.143; 10.86 6.143; 11.36 6.143; 11.86 6.142; 12.36 6.142; 12.86 6.142; 13.36 6.142; 13.86 6.142
```

The vacuum level, read 1.5 Å from the cell's edge, is 2.954 eV below the slab and 6.142 above it. It changes by 0.000 eV over the next 0.7 Å inward.

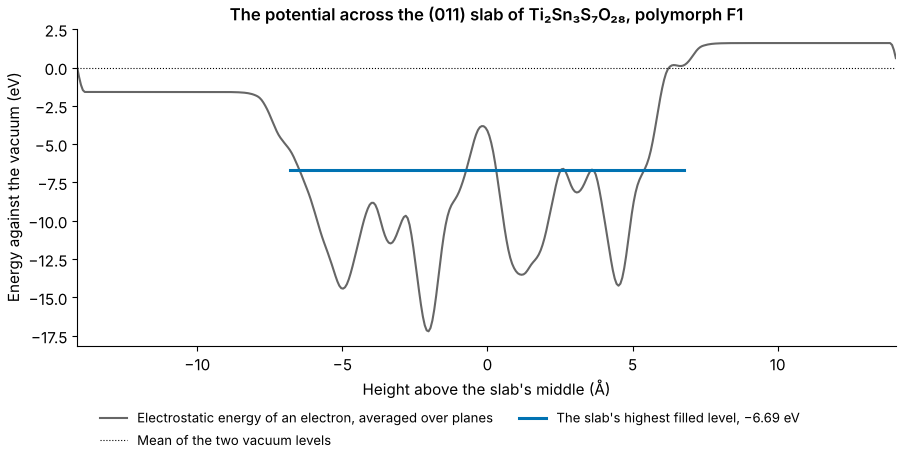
The potential across the (011) slab in r²SCAN+rVV10, with the slab's own highest filled level. The step at the cell's edge is the dipole correction.

VASP printed the potential at each atom's core, and the levels at the k-points of the slab's highest filled one and its lowest empty one:

```
 average (electrostatic) potential at core
       1-127.3516       2-128.6479       3-128.0197       4-128.7536       5-128.1219
       6-128.2797       7-127.8414       8-128.2426       9-127.3723      10-128.1449
      11-128.4146      12-128.5400      13-128.7116      14-127.2274      15-128.5928
      16-128.1597      17-128.5536      18-128.5068      19-128.6291      20-128.3697
      21-127.7056      22-128.2775      23-127.7624      24-128.4121      25-127.2828
      26-128.3019      27-127.5675      28-126.9353      29-126.4825      30-127.1778
      31-126.3670      32-127.0709      33-126.0179      34-126.9722      35-125.7888
      36-125.8331      37-125.4813      38-125.5738      39-126.5309      40-126.6077
      41-126.4056      42-125.3748      43-125.1491      44-125.8263      45-125.8393
      46-126.4756      47-124.9682      48-126.3570      49-125.6492      50-125.5178
      51-125.5557      52-125.8171      53-125.2842      54-124.3027      55-125.6009
      56-124.4391      57-152.5230      58-152.8683      59-152.5603      60-152.5456
      61-150.9344      62-153.0025      63-151.8187      64-151.0399      65-151.0544
      66-150.3118      67-150.4570      68-148.2941      69-149.4229      70-149.7534
      71-114.2231      72-113.9771      73-112.4323      74-111.5925      75 -88.9059
      76 -90.4497      77 -89.7160      78 -86.9576      79 -88.8954      80 -86.6406

 k-point     1 :       0.0000    0.0000    0.0000
  band No.  band energies     occupation 
    274      -2.5894      2.00000
    275      -2.5386      2.00000
    276      -2.1420      2.00000
    277      -1.8664      0.00000
    278      -1.8194      0.00000
    279      -1.5331      0.00000
```

The potential at each atom's core, in eV, is compared with that at the same site of the crystal. The atoms marked as inner give the shift between the two zeros, and the others show how far the face's influence reaches.

| Atom | Height (Å) | In the slab | In the crystal | Shift | Inner |
| --- | --- | --- | --- | --- | --- |
| O 1 | −7.29 | −127.352 | −121.411 | −5.940 |  |
| O 6 | −6.97 | −128.280 | −121.978 | −6.302 |  |
| S 57 | −6.44 | −152.523 | −146.025 | −6.498 |  |
| O 2 | −6.23 | −128.648 | −121.999 | −6.649 |  |
| O 3 | −5.81 | −128.020 | −121.545 | −6.475 |  |
| O 4 | −5.63 | −128.754 | −122.256 | −6.497 |  |
| O 5 | −5.57 | −128.122 | −121.465 | −6.657 |  |
| Sn 75 | −5.45 | −88.906 | −82.274 | −6.632 |  |
| Sn 76 | −5.31 | −90.450 | −83.946 | −6.503 |  |
| O 10 | −5.11 | −128.145 | −120.987 | −7.158 |  |
| O 7 | −5.06 | −127.841 | −121.298 | −6.543 |  |
| O 8 | −4.92 | −128.243 | −121.536 | −6.707 |  |
| S 58 | −4.90 | −152.868 | −146.435 | −6.433 |  |
| S 59 | −4.70 | −152.560 | −145.936 | −6.624 |  |
| O 9 | −4.40 | −127.372 | −121.278 | −6.095 |  |
| O 11 | −4.34 | −128.415 | −122.111 | −6.304 |  |
| Sn 77 | −3.86 | −89.716 | −82.731 | −6.984 |  |
| O 12 | −3.74 | −128.540 | −122.201 | −6.338 |  |
| O 13 | −3.53 | −128.712 | −122.142 | −6.569 |  |
| O 14 | −3.42 | −127.227 | −120.823 | −6.404 |  |
| O 15 | −3.29 | −128.593 | −121.658 | −6.935 |  |
| O 16 | −3.27 | −128.160 | −121.631 | −6.529 |  |
| Ti 71 | −3.05 | −114.223 | −108.030 | −6.193 |  |
| O 17 | −3.00 | −128.554 | −121.893 | −6.661 |  |
| O 18 | −2.29 | −128.507 | −122.171 | −6.336 | yes |
| O 19 | −2.20 | −128.629 | −121.369 | −7.260 | yes |
| S 60 | −2.19 | −152.546 | −146.258 | −6.288 | yes |
| S 61 | −2.14 | −150.934 | −144.365 | −6.570 | yes |
| S 62 | −2.08 | −153.002 | −146.206 | −6.796 | yes |
| Ti 72 | −2.05 | −113.977 | −107.438 | −6.539 | yes |
| O 20 | −1.91 | −128.370 | −122.055 | −6.314 | yes |
| O 21 | −1.86 | −127.706 | −121.551 | −6.154 | yes |
| O 22 | −1.83 | −128.278 | −121.698 | −6.580 | yes |
| O 23 | −1.68 | −127.762 | −121.416 | −6.346 | yes |
| O 24 | −1.46 | −128.412 | −121.844 | −6.568 | yes |
| O 25 | −1.20 | −127.283 | −121.224 | −6.059 | yes |
| S 63 | −0.97 | −151.819 | −145.899 | −5.919 | yes |
| O 26 | −0.91 | −128.302 | −122.085 | −6.217 | yes |
| O 27 | −0.78 | −127.567 | −121.497 | −6.071 | yes |
| O 28 | −0.32 | −126.935 | −121.411 | −5.524 | yes |
| O 29 | 0.32 | −126.483 | −121.001 | −5.481 | yes |
| O 30 | 0.53 | −127.178 | −121.999 | −5.178 | yes |
| O 31 | 0.63 | −126.367 | −121.545 | −4.822 | yes |
| S 64 | 0.87 | −151.040 | −146.025 | −5.015 | yes |
| O 32 | 0.87 | −127.071 | −122.256 | −4.814 | yes |
| O 33 | 1.00 | −126.018 | −121.465 | −4.553 | yes |
| Sn 78 | 1.04 | −86.958 | −82.274 | −4.684 | yes |
| Sn 79 | 1.08 | −88.895 | −83.946 | −4.949 | yes |
| O 34 | 1.10 | −126.972 | −121.978 | −4.995 | yes |
| O 35 | 1.41 | −125.789 | −121.298 | −4.490 | yes |
| S 65 | 1.56 | −151.054 | −146.435 | −4.619 | yes |
| O 36 | 1.57 | −125.833 | −121.536 | −4.297 | yes |
| S 66 | 1.80 | −150.312 | −145.936 | −4.376 | yes |
| O 37 | 2.03 | −125.481 | −121.278 | −4.204 | yes |
| O 38 | 2.04 | −125.574 | −120.987 | −4.587 | yes |
| O 39 | 2.17 | −126.531 | −122.111 | −4.420 | yes |
| Sn 80 | 2.40 | −86.641 | −82.731 | −3.909 | yes |
| O 40 | 2.69 | −126.608 | −122.201 | −4.406 |  |
| O 41 | 2.98 | −126.406 | −122.142 | −4.263 |  |
| O 42 | 3.05 | −125.375 | −120.823 | −4.551 |  |
| O 43 | 3.13 | −125.149 | −121.658 | −3.491 |  |
| O 44 | 3.23 | −125.826 | −121.631 | −4.196 |  |
| Ti 73 | 3.40 | −112.432 | −108.030 | −4.403 |  |
| O 45 | 3.61 | −125.839 | −121.893 | −3.947 |  |
| O 47 | 4.15 | −124.968 | −121.369 | −3.599 |  |
| O 46 | 4.17 | −126.476 | −122.171 | −4.305 |  |
| S 67 | 4.31 | −150.457 | −146.258 | −4.199 |  |
| Ti 74 | 4.36 | −111.593 | −107.438 | −4.155 |  |
| S 69 | 4.38 | −149.423 | −146.206 | −3.217 |  |
| O 48 | 4.55 | −126.357 | −122.055 | −4.302 |  |
| O 50 | 4.57 | −125.518 | −121.698 | −3.820 |  |
| O 51 | 4.65 | −125.556 | −121.416 | −4.139 |  |
| O 49 | 4.74 | −125.649 | −121.551 | −4.098 |  |
| O 52 | 4.84 | −125.817 | −121.844 | −3.973 |  |
| S 68 | 4.85 | −148.294 | −144.365 | −3.929 |  |
| O 53 | 5.34 | −125.284 | −121.224 | −4.060 |  |
| S 70 | 5.51 | −149.753 | −145.899 | −3.854 |  |
| O 54 | 5.54 | −124.303 | −122.085 | −2.217 |  |
| O 55 | 5.66 | −125.601 | −121.497 | −4.104 |  |
| O 56 | 6.77 | −124.439 | −121.001 | −3.438 |  |

The 33 inner atoms' mean shift is −5.483 eV, with a scatter of 0.223 about a slope that, if it went on, would drop 3.82 eV from the middle to a side.

No band edges are taken from this face, since its two sides differ, and its middle holds a field of about 0.6 V/Å, in a slab 14 Å thick. Its own highest filled level lies 5.10 and 8.28 eV under the vacuum below and above.

## The (010) face

The slab has 80 atoms in 2 repeats of the crystal, and as cut is 18.0 Å thick. No thicker one was run in DFT.

This is VASP's electrostatic energy of an electron, averaged over planes, on the slab's own zero. Each pair is a height above the slab's middle in Å and the energy in eV.

```
−15.83 2.136; −15.33 2.136; −14.83 2.136; −14.33 2.136; −13.83 2.136; −13.33 2.136; −12.83 2.136; −12.33 2.136; −11.83 2.135; −11.33 2.130; −10.83 2.105; −10.33 1.990; −9.83 1.456; −9.33 −1.039; −8.83 −6.257; −8.33 −8.163; −7.83 −10.317; −7.33 −5.730; −6.83 −6.035; −6.33 −5.325; −5.83 −4.793; −5.33 −7.877; −4.83 −5.894; −4.33 −7.127; −3.83 −9.868; −3.33 −10.882; −2.83 −9.470; −2.33 −3.965; −1.83 −4.316; −1.33 −2.039; −0.83 2.177; −0.33 −0.319; 0.17 −4.726; 0.67 −3.495; 1.17 −6.087; 1.67 −3.653; 2.17 −2.418; 2.67 −2.724; 3.17 −0.798; 3.67 −4.002; 4.17 −3.206; 4.67 −2.908; 5.17 −6.528; 5.67 −7.348; 6.17 −7.881; 6.67 −0.740; 7.17 −0.888; 7.67 0.302; 8.17 5.670; 8.67 6.992; 9.17 6.822; 9.67 8.232; 10.17 8.456; 10.67 8.485; 11.17 8.489; 11.67 8.489; 12.17 8.489; 12.67 8.489; 13.17 8.489; 13.67 8.489; 14.17 8.489; 14.67 8.489; 15.17 8.489; 15.67 8.489
```

The vacuum level, read 1.5 Å from the cell's edge, is 2.136 eV below the slab and 8.489 above it. It changes by 0.000 eV over the next 0.7 Å inward.

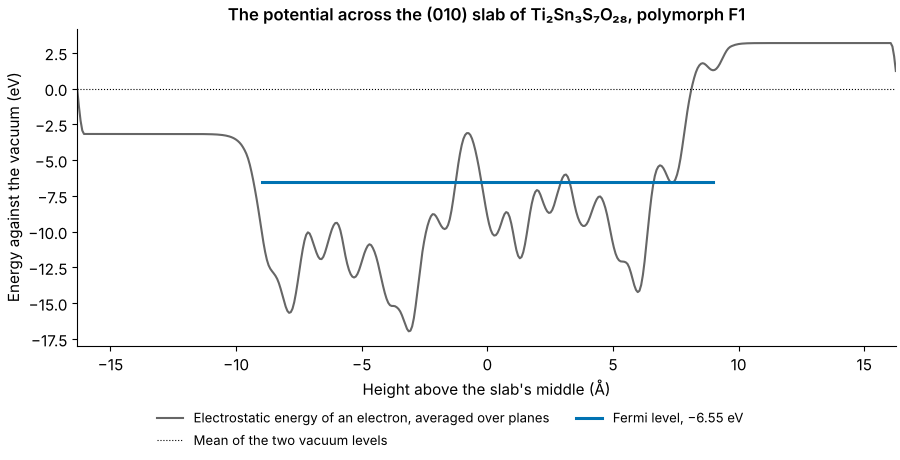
The potential across the (010) slab in r²SCAN+rVV10, with its Fermi level. The step at the cell's edge is the dipole correction.

```
 E-fermi :  -1.2377     XC(G=0):  -5.7561     alpha+bet : -5.4383
```

The slab's Fermi level is −1.238 eV, so its work function is 3.37 and 9.73 eV below and above. The crystal has a gap and this slab has none, so the face's own states hold the Fermi level, and it gives no band edges.

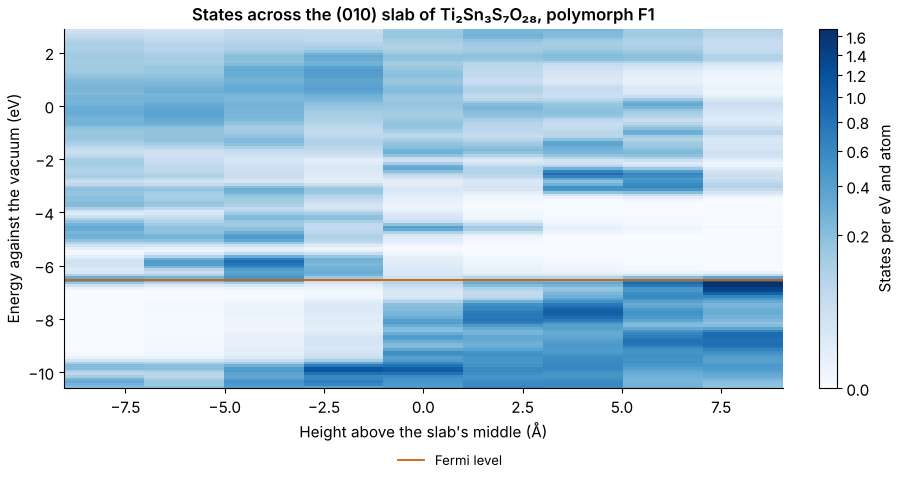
The density of states in slices across the (010) slab in r²SCAN+rVV10, counting only what lies within the atoms' spheres, with each atom shared between its two nearest slices. It comes from a 4×2×1 mesh with each level broadened by a Gaussian of 0.1 eV, so edges are blurred and a wide band can show false dips. The colour scale is stretched at its low end, so that faint states show.

## Limits

The faces are clean and in vacuum. Water, adsorbates or another termination add dipoles, which would move these levels. Spin–orbit coupling is left out, and would move an edge that lies on a heavy element. (001) gives no band edges, since its two sides differ, and its middle holds a field of about 0.07 V/Å, in a slab 23 Å thick. (011) gives no band edges, since its two sides differ, and its middle holds a field of about 0.6 V/Å, in a slab 14 Å thick. (010) gives no band edges, since its slab has no gap, so the face's own states set the potential inside it.
